# Work function: BaTi12Zn4, polymorph F2

The slabs' levels are VASP's, in r²SCAN+rVV10.

BaTi12Zn4 is treated as an alloy, with no charges.

## Set-up

The slabs are cut from F2-92, the ordering of polymorph F2 that stands for the most weight at 300 K, 73%. The slabs are those of the surface energies, with the same indices.

As it is calculated here, without spin or U, the crystal is a metal, so it has a work function and no band edges. That is the energy from the Fermi level to the vacuum just outside a face.

## The (001) face

The slab has 34 atoms in 1 repeat of the crystal, and as cut is 34.4 Å thick. No thicker one was run in DFT.

This is VASP's electrostatic energy of an electron, averaged over planes, on the slab's own zero. Each pair is a height above the slab's middle in Å and the energy in eV.

```
−24.61 7.525; −24.11 7.525; −23.61 7.526; −23.11 7.527; −22.61 7.525; −22.11 7.519; −21.61 7.502; −21.11 7.461; −20.61 7.371; −20.11 7.184; −19.61 6.816; −19.11 6.111; −18.61 4.657; −18.11 0.718; −17.61 −4.850; −17.11 −5.110; −16.61 0.153; −16.11 2.429; −15.61 1.767; −15.11 3.006; −14.61 3.268; −14.11 −5.076; −13.61 −10.948; −13.11 −1.773; −12.61 2.617; −12.11 −4.831; −11.61 −10.810; −11.11 −1.672; −10.61 3.298; −10.11 −2.341; −9.61 −10.963; −9.11 −4.049; −8.61 2.827; −8.11 −1.831; −7.61 −10.902; −7.11 −4.979; −6.61 2.331; −6.11 −1.532; −5.61 −3.879; −5.11 0.084; −4.61 1.352; −4.11 −8.219; −3.61 −9.482; −3.11 0.601; −2.61 1.221; −2.11 −8.634; −1.61 −9.127; −1.11 0.718; −0.61 0.458; −0.11 −3.788; 0.39 −1.987; 0.89 2.228; 1.39 −4.228; 1.89 −11.131; 2.39 −2.767; 2.89 2.445; 3.39 −4.517; 3.89 −11.020; 4.39 −2.189; 4.89 3.179; 5.39 −2.141; 5.89 −7.348; 6.39 −1.403; 6.89 2.204; 7.39 −5.906; 7.89 −10.521; 8.39 −1.030; 8.89 2.053; 9.39 −5.092; 9.89 −6.157; 10.39 1.407; 10.89 2.630; 11.39 −6.343; 11.89 −10.449; 12.39 −0.707; 12.89 1.656; 13.39 −7.608; 13.89 −9.886; 14.39 0.362; 14.89 3.861; 15.39 2.223; 15.89 1.860; 16.39 2.025; 16.89 −2.968; 17.39 −5.821; 17.89 −2.076; 18.39 3.391; 18.89 5.609; 19.39 6.557; 19.89 7.044; 20.39 7.294; 20.89 7.416; 21.39 7.472; 21.89 7.494; 22.39 7.502; 22.89 7.503; 23.39 7.502; 23.89 7.500; 24.39 7.499
```

The vacuum level, read 1.5 Å from the cell's edge, is 7.526 eV below the slab and 7.501 above it. It changes by 0.002 eV over the next 0.7 Å inward.

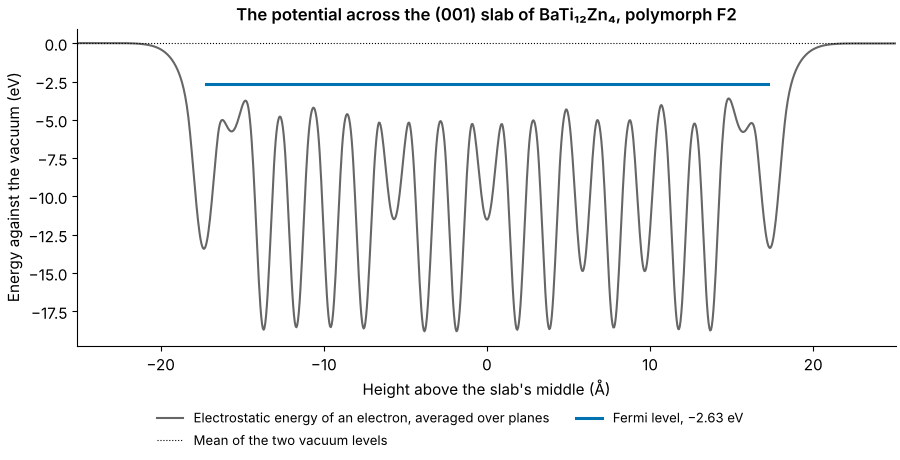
The potential across the (001) slab in r²SCAN+rVV10, with its Fermi level.

```
 E-fermi :   4.8852     XC(G=0):  -9.4101     alpha+bet :-11.5281
```

The slab's Fermi level is 4.885 eV, so its work function is 2.64 and 2.62 eV below and above.

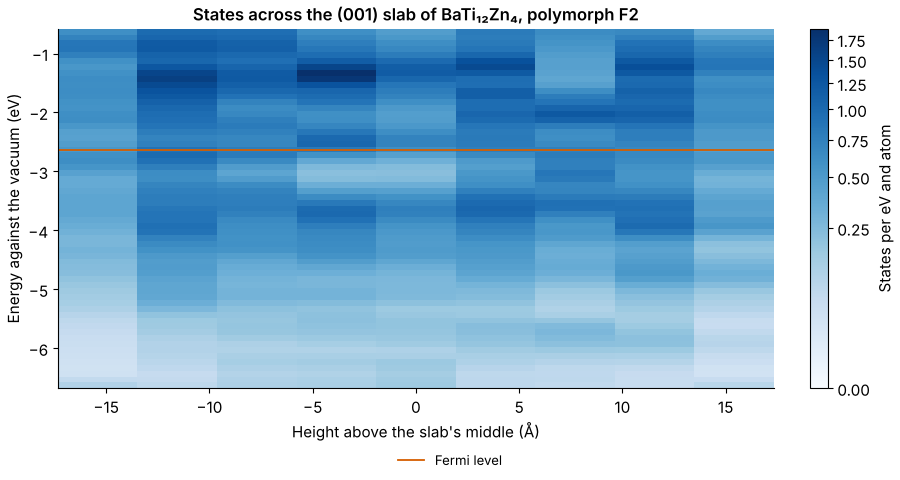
The density of states in slices across the (001) slab in r²SCAN+rVV10, counting only what lies within the atoms' spheres, with each atom shared between its two nearest slices. It comes from a 12×12×1 mesh with each level broadened by a Gaussian of 0.1 eV, so edges are blurred and a wide band can show false dips. The colour scale is stretched at its low end, so that faint states show.

## Result and limits

In r²SCAN+rVV10 the work function is 2.64 and 2.62 eV on the two sides of (001). The faces are clean and in vacuum. Water, adsorbates or another termination add dipoles, which would move these levels. Spin–orbit coupling is left out. (001) is at PET-MAD's geometry, and has no error bar.
